# Powder patterns and thermal motion: CsAlSnAs2, polymorph F1

DFT here is VASP in r²SCAN+rVV10.

The nominal charges in CsAlSnAs2 are Cs +1, Al +3, Sn +2 and As -3.

The phonons here are calculated in the learned interatomic potential that was used for the structure search.

A powder pattern is how a laboratory would recognise the phase. The lines' places follow from the cell by Bragg's law, λ = 2d sin θ, and their strengths from the structure factor F = Σ f·exp(−2π² g·U·g)·exp(2πi g·r), summed over the atoms. Here g is the reciprocal vector of length 1/d, r an atom's place, U its tensor of mean square displacements, and f its scattering strength. For X-rays f starts at the atomic number and falls with sin θ/λ, and for neutrons it's a fixed length, which doesn't grow with the atomic number. Both come from standard tables for neutral, natural atoms. The wavelength is set to λ = 1.5406 Å (copper Kα₁) throughout.

Polymorph F1 is an ensemble of orderings. Patterns were simulated for ordering F1-1 (C2/m, 20 atoms) and ordering F1-3 (P1, 40 atoms), which stand for 84% and 16% of its weight at 300 K, each for itself and for any uncalculated orderings that are assigned to it. The drawn pattern is their sum with those weights. Each is a periodic ordering, so disorder within a crystal isn't included.

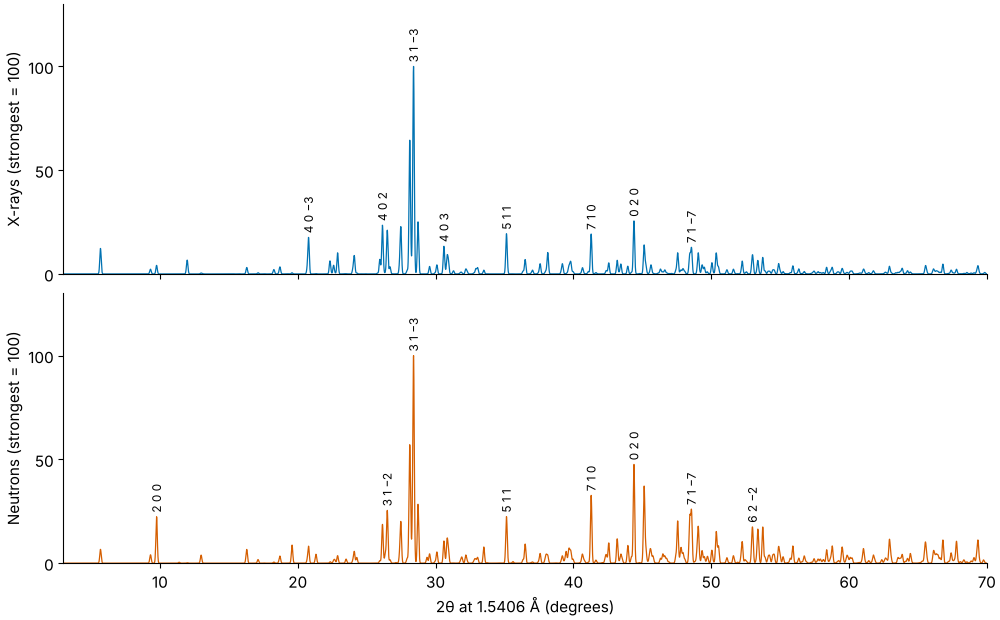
The calculated powder pattern of ordering F1-1 and ordering F1-3, added by their weights as separate crystallites, for X-rays (top) and neutrons (bottom). Lines are given a full width of 0.12°, and some strong peaks are labelled, in the conventional cell of ordering F1-1, by the reflection that adds the most at their top.

## Ordering F1-1

DFT's static cell, in C2/m, has a = 19.343, b = 4.066 and c = 16.651 Å, with α = 90.0°, β = 111.6° and γ = 90.0°. The thermal strain comes from the learned potential's phonons in twelve strained cells. To first order it is the elastic compliance times Σ E·γ/V, where E is a mode's energy with its zero-point part, γ its Grüneisen tensor and V the volume. At 300 K that gives 0.62%, 0.29% and 0.21% along a, b and c. The cell then has a = 19.463, b = 4.077 and c = 16.686 Å, with α = 90.0°, β = 111.5° and γ = 90.0°, which is 1.2% larger in volume. The fractional coordinates are left as DFT's.

### Thermal motion

An atom of mass m has U = Σ E·e·e*/(m·ω²), averaged over the mesh's wave vectors and summed over the branches, where E is a mode's energy with its zero-point part and e the atom's part of its eigenvector. These come from the learned potential's harmonic phonons, on a mesh of 20×8×6. A finite mesh misses a little of the longest waves' motion. At 300 K the distinct sites have the following, in Å², with B = 8π²U for the mean.

| Element and Wyckoff letter | x | y | z | Least U | Middle | Greatest | Mean U | B |
| --- | --- | --- | --- | --- | --- | --- | --- | --- |
| Al i | 0.3507 | 0.0000 | 0.1319 | 0.0099 | 0.0101 | 0.0119 | 0.0106 | 0.84 |
| Al i | 0.7177 | 0.5000 | 0.5438 | 0.0098 | 0.0098 | 0.0131 | 0.0109 | 0.86 |
| As i | 0.1719 | 0.5000 | 0.1665 | 0.0110 | 0.0116 | 0.0118 | 0.0114 | 0.90 |
| As i | 0.3952 | 0.5000 | 0.0817 | 0.0085 | 0.0099 | 0.0115 | 0.0100 | 0.79 |
| As i | 0.3444 | 0.0000 | 0.5376 | 0.0091 | 0.0105 | 0.0141 | 0.0112 | 0.89 |
| As i | 0.6116 | 0.0000 | 0.7103 | 0.0099 | 0.0104 | 0.0130 | 0.0111 | 0.88 |
| Sn i | 0.7972 | 0.0000 | 0.9200 | 0.0098 | 0.0103 | 0.0119 | 0.0107 | 0.84 |
| Sn i | 0.6980 | 0.5000 | 0.6992 | 0.0080 | 0.0100 | 0.0138 | 0.0106 | 0.84 |
| Cs b | 0.0000 | 0.5000 | 0.0000 | 0.0110 | 0.0166 | 0.0194 | 0.0157 | 1.24 |
| Cs i | 0.4352 | 0.5000 | 0.7266 | 0.0174 | 0.0215 | 0.0458 | 0.0282 | 2.23 |
| Cs c | 0.5000 | 0.5000 | 0.5000 | 0.0239 | 0.0265 | 0.0299 | 0.0268 | 2.11 |

| T (K) | Mean U of Al | Mean U of As | Mean U of Sn | Mean U of Cs |
| --- | --- | --- | --- | --- |
| 0 | 0.0028 | 0.0019 | 0.0016 | 0.0026 |
| 100 | 0.0046 | 0.0041 | 0.0038 | 0.0085 |
| 200 | 0.0075 | 0.0074 | 0.0072 | 0.0166 |
| 300 | 0.0108 | 0.0109 | 0.0106 | 0.0247 |
| 400 | 0.0141 | 0.0145 | 0.0141 | 0.0329 |
| 600 | 0.0208 | 0.0216 | 0.0211 | 0.0493 |
| 900 | 0.0310 | 0.0324 | 0.0316 | 0.0739 |

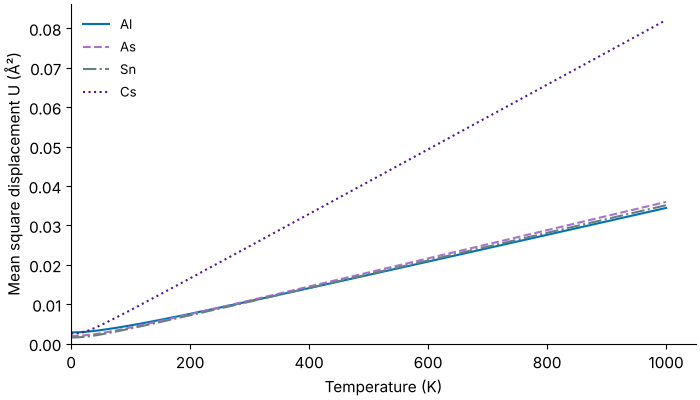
The harmonic mean square displacement along one direction in ordering F1-1, averaged over directions and over each element's atoms. What remains at 0 K is zero-point motion.

### The strongest X-ray line, worked through

For 3 1 −3, d = 3.1392 Å, so 2θ = 28.41° and sin θ/λ = 0.1593 per Å. Each element's sum is over its atoms in the calculated cell of 20, and holds their phases and thermal factors.

| Element | f (electrons) | Sum, real part | Imaginary part |
| --- | --- | --- | --- |
| Al | 9.87 | 0.856 | 0.000 |
| As | 27.90 | −6.046 | 0.000 |
| Sn | 42.74 | −3.283 | 0.000 |
| Cs | 46.67 | −3.245 | 0.000 |

Adding f times each sum gives |F| = 452.0 electrons. The line's strength is |F|² times the number of equivalent reflections, 4, times the Lorentz and polarisation factor (1 + cos²2θ)/(sin²θ·cos θ) = 30.4. Neutrons have the same form without the factor 1 + cos²2θ.

### Lines

From 2θ = 3.1° to 70°, 188 distinct reflections reach 1% of the strongest for X-rays or for neutrons. These are the 150 strongest. Reflections that overlap are listed apart.

| h k l | d (Å) | 2θ (°) | Equivalents | X-ray F (electrons) | X-ray strength (strongest = 100) | Neutron F (fm) | Neutron strength (strongest = 100) |
| --- | --- | --- | --- | --- | --- | --- | --- |
| 0 0 1 | 15.5267 | 5.69 | 2 | 42.5 | 11.8 | 5.4 | 6.3 |
| 2 0 −1 | 9.4772 | 9.32 | 2 | 28.8 | 2.0 | 7.0 | 3.9 |
| 2 0 0 | 9.0552 | 9.76 | 2 | 42.0 | 3.9 | 17.1 | 21.1 |
| 2 0 −2 | 7.3786 | 11.98 | 2 | 68.6 | 6.9 | 2.2 | 0.2 |
| 2 0 1 | 6.8114 | 12.99 | 2 | 17.8 | 0.4 | 9.3 | 3.5 |
| 2 0 −3 | 5.4314 | 16.31 | 2 | 63.7 | 3.2 | 15.9 | 6.6 |
| 4 0 −1 | 4.8501 | 18.28 | 2 | 56.6 | 2.0 | 4.9 | 0.5 |
| 4 0 −2 | 4.7386 | 18.71 | 2 | 78.6 | 3.6 | 13.5 | 3.6 |
| 4 0 0 | 4.5276 | 19.59 | 2 | 26.3 | 0.4 | 21.0 | 8.1 |
| 4 0 −3 | 4.2697 | 20.79 | 2 | 201.4 | 19.1 | 23.3 | 8.8 |
| 2 0 −4 | 4.1622 | 21.33 | 2 | 19.2 | 0.2 | 16.5 | 4.2 |
| 1 1 0 | 3.9779 | 22.33 | 4 | 74.8 | 4.5 | 1.5 | 0.1 |
| 1 1 −1 | 3.9302 | 22.61 | 4 | 69.1 | 3.8 | 5.9 | 1.0 |
| 0 0 4 | 3.8817 | 22.89 | 2 | 159.5 | 9.8 | 16.0 | 3.5 |
| 1 1 1 | 3.7810 | 23.51 | 4 | 6.3 | 0.0 | 8.6 | 1.9 |
| 4 0 −4 | 3.6893 | 24.10 | 2 | 166.1 | 9.6 | 22.4 | 6.1 |
| 1 1 −2 | 3.6618 | 24.29 | 4 | 25.6 | 0.4 | 10.3 | 2.6 |
| 1 1 2 | 3.4300 | 25.96 | 4 | 104.9 | 6.5 | 7.2 | 1.1 |
| 4 0 2 | 3.4057 | 26.14 | 2 | 285.0 | 23.7 | 42.3 | 18.7 |
| 3 1 0 | 3.3789 | 26.36 | 4 | 16.8 | 0.2 | 13.3 | 3.6 |
| 3 1 −2 | 3.3605 | 26.50 | 4 | 192.6 | 21.1 | 35.1 | 25.1 |
| 2 0 −5 | 3.3362 | 26.70 | 2 | 109.7 | 3.4 | 12.5 | 1.6 |
| 6 0 −2 | 3.2428 | 27.48 | 2 | 304.5 | 24.3 | 47.5 | 21.5 |
| 6 0 −1 | 3.1898 | 27.95 | 2 | 79.7 | 1.6 | 15.8 | 2.3 |
| 2 0 4 | 3.1717 | 28.11 | 2 | 283.6 | 20.1 | 51.4 | 24.0 |
| 3 1 1 | 3.1694 | 28.13 | 4 | 290.7 | 42.2 | 40.8 | 30.2 |
| 6 0 −3 | 3.1591 | 28.23 | 2 | 57.0 | 0.8 | 19.7 | 3.5 |
| 4 0 −5 | 3.1562 | 28.25 | 2 | 67.1 | 1.1 | 17.3 | 2.7 |
| 3 1 −3 | 3.1392 | 28.41 | 4 | 452.0 | 100.0 | 74.9 | 100.0 |
| 0 0 5 | 3.1053 | 28.73 | 2 | 316.0 | 23.9 | 55.5 | 26.9 |
| 1 1 3 | 3.0381 | 29.38 | 4 | 2.3 | 0.0 | 12.5 | 2.6 |
| 6 0 0 | 3.0184 | 29.57 | 2 | 119.7 | 3.2 | 22.2 | 4.1 |
| 6 0 −4 | 2.9668 | 30.10 | 2 | 149.9 | 4.9 | 27.4 | 6.0 |
| 4 0 3 | 2.9188 | 30.60 | 2 | 255.8 | 13.7 | 37.6 | 10.9 |
| 1 1 −4 | 2.8971 | 30.84 | 4 | 134.4 | 7.4 | 25.7 | 10.1 |
| 3 1 2 | 2.8890 | 30.93 | 4 | 116.7 | 5.6 | 19.4 | 5.7 |
| 5 1 −1 | 2.8006 | 31.93 | 4 | 16.8 | 0.1 | 11.9 | 2.0 |
| 6 0 1 | 2.7784 | 32.19 | 2 | 105.7 | 2.1 | 22.5 | 3.6 |
| 5 1 −3 | 2.7254 | 32.84 | 4 | 4.6 | 0.0 | 11.4 | 1.8 |
| 6 0 −5 | 2.7185 | 32.92 | 2 | 120.7 | 2.6 | 15.0 | 1.5 |
| 5 1 0 | 2.7079 | 33.05 | 4 | 91.8 | 3.0 | 14.2 | 2.7 |
| 1 1 4 | 2.6728 | 33.50 | 4 | 74.6 | 1.9 | 24.2 | 7.7 |
| 5 1 1 | 2.5520 | 35.14 | 4 | 207.2 | 13.3 | 36.0 | 15.6 |
| 1 1 −5 | 2.5493 | 35.18 | 4 | 135.9 | 5.7 | 23.3 | 6.5 |
| 6 0 −6 | 2.4595 | 36.50 | 2 | 232.8 | 7.7 | 42.8 | 10.2 |
| 5 1 −5 | 2.3908 | 37.59 | 4 | 142.5 | 5.4 | 22.0 | 5.1 |
| 8 0 −1 | 2.3673 | 37.98 | 2 | 71.0 | 0.7 | 19.0 | 1.9 |
| 1 1 5 | 2.3575 | 38.14 | 4 | 198.7 | 10.2 | 18.1 | 3.4 |
| 7 1 −2 | 2.2962 | 39.20 | 4 | 132.8 | 4.3 | 18.1 | 3.2 |
| 7 1 −3 | 2.2812 | 39.47 | 4 | 20.5 | 0.1 | 24.5 | 5.8 |
| 6 0 3 | 2.2705 | 39.66 | 2 | 159.7 | 3.0 | 35.3 | 6.0 |
| 8 0 −5 | 2.2667 | 39.73 | 2 | 119.8 | 1.7 | 21.1 | 2.1 |
| 7 1 −1 | 2.2619 | 39.82 | 4 | 144.6 | 4.9 | 23.1 | 5.1 |
| 0 0 7 | 2.2181 | 40.64 | 2 | 112.2 | 1.4 | 23.9 | 2.6 |
| 6 0 −7 | 2.2162 | 40.68 | 2 | 125.6 | 1.8 | 18.6 | 1.6 |
| 7 1 0 | 2.1845 | 41.29 | 4 | 293.2 | 18.6 | 59.4 | 31.6 |
| 8 0 −6 | 2.1348 | 42.30 | 2 | 18.7 | 0.0 | 20.8 | 1.9 |
| 8 0 1 | 2.1314 | 42.37 | 2 | 98.8 | 1.0 | 23.5 | 2.4 |
| 7 1 −5 | 2.1220 | 42.57 | 4 | 171.5 | 6.0 | 35.7 | 10.8 |
| 1 1 6 | 2.0936 | 43.18 | 4 | 183.0 | 6.6 | 37.5 | 11.6 |
| 4 0 −8 | 2.0811 | 43.45 | 2 | 230.6 | 5.1 | 33.1 | 4.5 |
| 2 0 −8 | 2.0585 | 43.95 | 2 | 174.6 | 2.9 | 24.7 | 2.4 |
| 3 1 −7 | 2.0579 | 43.96 | 4 | 66.8 | 0.8 | 27.8 | 6.2 |
| 6 0 4 | 2.0470 | 44.21 | 2 | 91.4 | 0.8 | 28.4 | 3.2 |
| 0 2 0 | 2.0387 | 44.40 | 2 | 512.0 | 24.1 | 106.7 | 44.9 |
| 1 1 −7 | 2.0072 | 45.14 | 4 | 262.6 | 12.2 | 63.5 | 30.9 |
| 5 1 −7 | 2.0062 | 45.16 | 4 | 1.3 | 0.0 | 20.0 | 3.1 |
| 7 1 −6 | 2.0022 | 45.25 | 4 | 164.3 | 4.8 | 30.3 | 7.0 |
| 8 0 −7 | 1.9901 | 45.54 | 2 | 73.9 | 0.5 | 26.4 | 2.6 |
| 2 2 0 | 1.9889 | 45.57 | 4 | 35.6 | 0.2 | 17.2 | 2.2 |
| 8 0 2 | 1.9865 | 45.63 | 2 | 214.8 | 4.0 | 33.6 | 4.2 |
| 5 1 4 | 1.9809 | 45.77 | 4 | 40.8 | 0.3 | 21.3 | 3.4 |
| 4 0 6 | 1.9588 | 46.31 | 2 | 174.6 | 2.5 | 26.2 | 2.5 |
| 7 1 2 | 1.9514 | 46.50 | 4 | 50.7 | 0.4 | 20.3 | 3.0 |
| 10 0 −3 | 1.9460 | 46.64 | 2 | 160.5 | 2.1 | 31.8 | 3.7 |
| 0 0 8 | 1.9408 | 46.77 | 2 | 80.5 | 0.5 | 24.0 | 2.1 |
| 9 1 −3 | 1.9100 | 47.57 | 4 | 263.1 | 10.9 | 54.5 | 20.8 |
| 9 1 −2 | 1.9007 | 47.82 | 4 | 105.7 | 1.7 | 33.0 | 7.5 |
| 10 0 −5 | 1.8954 | 47.96 | 2 | 180.1 | 2.5 | 36.9 | 4.7 |
| 9 1 −4 | 1.8908 | 48.08 | 4 | 93.8 | 1.4 | 17.6 | 2.1 |
| 3 1 6 | 1.8771 | 48.46 | 4 | 231.6 | 8.1 | 54.2 | 19.9 |
| 7 1 −7 | 1.8727 | 48.58 | 4 | 279.6 | 11.7 | 58.5 | 23.1 |
| 4 2 0 | 1.8590 | 48.96 | 4 | 23.1 | 0.1 | 20.6 | 2.8 |
| 3 1 −8 | 1.8552 | 49.06 | 4 | 260.5 | 10.0 | 49.9 | 16.5 |
| 9 1 −5 | 1.8456 | 49.34 | 4 | 160.0 | 3.7 | 30.4 | 6.1 |
| 4 2 −3 | 1.8398 | 49.50 | 4 | 149.1 | 3.2 | 21.5 | 3.0 |
| 5 1 −8 | 1.8330 | 49.70 | 4 | 74.3 | 0.8 | 16.4 | 1.8 |
| 2 2 −4 | 1.8309 | 49.76 | 4 | 6.5 | 0.0 | 16.9 | 1.8 |
| 7 1 3 | 1.8209 | 50.05 | 4 | 190.7 | 5.1 | 28.4 | 5.2 |
| 10 0 0 | 1.8110 | 50.34 | 2 | 181.8 | 2.3 | 30.8 | 3.0 |
| 5 1 5 | 1.8101 | 50.37 | 4 | 249.3 | 8.6 | 44.2 | 12.4 |
| 0 2 4 | 1.8049 | 50.53 | 4 | 115.5 | 1.8 | 14.3 | 1.3 |
| 9 1 0 | 1.8045 | 50.54 | 4 | 85.0 | 1.0 | 30.5 | 5.9 |
| 4 2 −4 | 1.7844 | 51.15 | 4 | 122.0 | 2.0 | 20.6 | 2.6 |
| 2 0 8 | 1.7696 | 51.61 | 2 | 192.5 | 2.4 | 35.3 | 3.8 |
| 10 0 −7 | 1.7520 | 52.17 | 2 | 97.3 | 0.6 | 29.8 | 2.7 |
| 4 2 2 | 1.7493 | 52.25 | 4 | 215.8 | 5.9 | 39.5 | 9.3 |
| 10 0 1 | 1.7275 | 52.96 | 2 | 203.8 | 2.6 | 45.7 | 6.1 |
| 6 2 −2 | 1.7260 | 53.01 | 4 | 232.1 | 6.6 | 44.6 | 11.6 |
| 2 2 4 | 1.7150 | 53.38 | 4 | 218.2 | 5.8 | 48.4 | 13.5 |
| 6 2 −3 | 1.7130 | 53.45 | 4 | 39.4 | 0.2 | 18.0 | 1.9 |
| 0 2 5 | 1.7043 | 53.74 | 4 | 244.3 | 7.1 | 52.5 | 15.7 |
| 9 1 −7 | 1.6994 | 53.91 | 4 | 115.5 | 1.6 | 22.7 | 2.9 |
| 7 1 4 | 1.6931 | 54.13 | 4 | 104.4 | 1.3 | 21.8 | 2.7 |
| 6 2 0 | 1.6895 | 54.25 | 4 | 93.1 | 1.0 | 21.0 | 2.5 |
| 6 0 6 | 1.6834 | 54.46 | 2 | 155.1 | 1.4 | 33.2 | 3.1 |
| 6 2 −4 | 1.6803 | 54.57 | 4 | 116.2 | 1.6 | 25.9 | 3.7 |
| 4 2 3 | 1.6714 | 54.89 | 4 | 200.9 | 4.6 | 35.6 | 7.0 |
| 4 0 −10 | 1.6681 | 55.00 | 2 | 147.7 | 1.2 | 33.1 | 3.0 |
| 10 0 −8 | 1.6621 | 55.22 | 2 | 150.0 | 1.3 | 35.4 | 3.4 |
| 6 0 −10 | 1.6479 | 55.74 | 2 | 111.7 | 0.7 | 31.1 | 2.6 |
| 6 2 1 | 1.6437 | 55.89 | 4 | 81.5 | 0.7 | 21.1 | 2.4 |
| 9 1 2 | 1.6427 | 55.93 | 4 | 164.3 | 2.9 | 32.2 | 5.6 |
| 11 1 −4 | 1.6205 | 56.76 | 4 | 83.4 | 0.7 | 19.5 | 2.0 |
| 11 1 −5 | 1.6023 | 57.47 | 4 | 117.4 | 1.4 | 21.2 | 2.3 |
| 12 0 −2 | 1.5949 | 57.76 | 2 | 154.7 | 1.2 | 29.1 | 2.2 |
| 2 0 9 | 1.5910 | 57.92 | 2 | 117.6 | 0.7 | 28.5 | 2.1 |
| 12 0 −6 | 1.5795 | 58.38 | 2 | 268.1 | 3.6 | 52.0 | 6.8 |
| 6 2 −6 | 1.5696 | 58.78 | 4 | 184.6 | 3.3 | 40.4 | 8.1 |
| 9 1 3 | 1.5527 | 59.48 | 4 | 121.4 | 1.4 | 34.9 | 5.9 |
| 3 1 8 | 1.5512 | 59.55 | 4 | 104.6 | 1.0 | 22.8 | 2.5 |
| 6 0 7 | 1.5386 | 60.09 | 2 | 113.7 | 0.6 | 33.3 | 2.7 |
| 3 1 −10 | 1.5353 | 60.23 | 4 | 110.7 | 1.1 | 20.4 | 2.0 |
| 6 2 3 | 1.5169 | 61.03 | 4 | 129.5 | 1.5 | 33.6 | 5.3 |
| 8 2 −5 | 1.5158 | 61.08 | 4 | 97.1 | 0.8 | 20.2 | 1.9 |
| 0 2 7 | 1.5010 | 61.75 | 4 | 89.9 | 0.7 | 22.4 | 2.3 |
| 10 0 −10 | 1.4757 | 62.93 | 2 | 311.0 | 4.0 | 71.8 | 11.6 |
| 8 2 −6 | 1.4744 | 62.99 | 4 | 21.1 | 0.0 | 20.7 | 1.9 |
| 8 2 1 | 1.4733 | 63.05 | 4 | 80.4 | 0.5 | 22.3 | 2.2 |
| 9 1 4 | 1.4629 | 63.55 | 4 | 98.0 | 0.8 | 23.6 | 2.5 |
| 8 0 6 | 1.4594 | 63.72 | 2 | 161.6 | 1.1 | 29.2 | 1.9 |
| 4 2 −8 | 1.4563 | 63.87 | 4 | 184.4 | 2.8 | 30.8 | 4.2 |
| 2 2 −8 | 1.4485 | 64.25 | 4 | 137.8 | 1.5 | 22.6 | 2.2 |
| 6 2 4 | 1.4445 | 64.45 | 4 | 75.3 | 0.5 | 27.1 | 3.2 |
| 8 2 −7 | 1.4241 | 65.49 | 4 | 64.0 | 0.3 | 25.6 | 2.8 |
| 3 1 9 | 1.4229 | 65.55 | 4 | 124.2 | 1.2 | 28.3 | 3.4 |
| 8 2 2 | 1.4228 | 65.56 | 4 | 171.7 | 2.3 | 31.1 | 4.1 |
| 5 1 −11 | 1.4213 | 65.63 | 4 | 108.9 | 0.9 | 22.9 | 2.2 |
| 4 2 6 | 1.4125 | 66.10 | 4 | 139.2 | 1.5 | 24.1 | 2.4 |
| 0 0 11 | 1.4115 | 66.15 | 2 | 177.8 | 1.2 | 43.5 | 3.9 |
| 3 1 −11 | 1.4092 | 66.27 | 4 | 78.5 | 0.5 | 22.3 | 2.1 |
| 10 2 −3 | 1.4077 | 66.35 | 4 | 132.8 | 1.3 | 30.2 | 3.8 |
| 0 2 8 | 1.4057 | 66.46 | 4 | 70.4 | 0.4 | 23.6 | 2.3 |
| 7 1 −11 | 1.3991 | 66.81 | 4 | 252.7 | 4.7 | 53.6 | 11.8 |
| 10 2 −5 | 1.3882 | 67.41 | 4 | 147.8 | 1.6 | 35.0 | 5.0 |
| 13 1 −2 | 1.3811 | 67.80 | 4 | 185.5 | 2.5 | 52.8 | 11.3 |
| 8 0 7 | 1.3555 | 69.26 | 2 | 144.0 | 0.7 | 36.6 | 2.6 |
| 10 2 0 | 1.3540 | 69.35 | 4 | 150.1 | 1.5 | 29.1 | 3.3 |
| 14 0 −7 | 1.3539 | 69.35 | 2 | 130.8 | 0.6 | 32.8 | 2.1 |
| 13 1 −1 | 1.3537 | 69.37 | 4 | 158.0 | 1.7 | 35.1 | 4.8 |

## Ordering F1-3

DFT's static cell, in P1, has a = 8.134, b = 9.898 and c = 15.986 Å, with α = 76.1°, β = 82.7° and γ = 78.1°. The thermal strain comes from the learned potential's phonons in twelve strained cells. To first order it is the elastic compliance times Σ E·γ/V, where E is a mode's energy with its zero-point part, γ its Grüneisen tensor and V the volume. At 300 K that gives 0.28%, 0.75% and 0.40% along a, b and c. The cell then has a = 8.157, b = 9.973 and c = 16.049 Å, with α = 76.0°, β = 82.7° and γ = 78.2°, which is 1.4% larger in volume. The fractional coordinates are left as DFT's.

### Thermal motion

An atom of mass m has U = Σ E·e·e*/(m·ω²), averaged over the mesh's wave vectors and summed over the branches, where E is a mode's energy with its zero-point part and e the atom's part of its eigenvector. These come from the learned potential's harmonic phonons, on a mesh of 10×8×6. A finite mesh misses a little of the longest waves' motion. At 300 K the distinct sites have the following, in Å², with B = 8π²U for the mean.

| Element and Wyckoff letter | x | y | z | Least U | Middle | Greatest | Mean U | B |
| --- | --- | --- | --- | --- | --- | --- | --- | --- |
| Al a | 0.3243 | 0.5684 | 0.1295 | 0.0098 | 0.0099 | 0.0122 | 0.0106 | 0.84 |
| Al a | 0.0950 | 0.7016 | 0.9184 | 0.0104 | 0.0107 | 0.0123 | 0.0111 | 0.88 |
| Al a | 0.3915 | 0.8935 | 0.5424 | 0.0098 | 0.0099 | 0.0133 | 0.0110 | 0.87 |
| Al a | 0.1085 | 0.1096 | 0.4561 | 0.0098 | 0.0099 | 0.0133 | 0.0110 | 0.87 |
| Al a | 0.8277 | 0.5693 | 0.1292 | 0.0098 | 0.0100 | 0.0122 | 0.0107 | 0.84 |
| Al a | 0.8903 | 0.8936 | 0.5427 | 0.0098 | 0.0099 | 0.0133 | 0.0110 | 0.87 |
| Al a | 0.6087 | 0.1108 | 0.4559 | 0.0098 | 0.0099 | 0.0133 | 0.0110 | 0.87 |
| Al a | 0.6755 | 0.4311 | 0.8680 | 0.0101 | 0.0102 | 0.0121 | 0.0108 | 0.85 |
| As a | 0.1645 | 0.1755 | 0.1665 | 0.0110 | 0.0117 | 0.0120 | 0.0116 | 0.92 |
| As a | 0.0567 | 0.7035 | 0.0740 | 0.0084 | 0.0092 | 0.0124 | 0.0100 | 0.79 |
| As a | 0.3276 | 0.1525 | 0.5373 | 0.0092 | 0.0108 | 0.0140 | 0.0113 | 0.89 |
| As a | 0.1947 | 0.5159 | 0.7042 | 0.0103 | 0.0107 | 0.0140 | 0.0117 | 0.92 |
| As a | 0.4562 | 0.2837 | 0.9195 | 0.0092 | 0.0099 | 0.0114 | 0.0102 | 0.81 |
| As a | 0.3054 | 0.4878 | 0.2880 | 0.0101 | 0.0104 | 0.0128 | 0.0111 | 0.88 |
| As a | 0.1716 | 0.8504 | 0.4615 | 0.0092 | 0.0107 | 0.0142 | 0.0114 | 0.90 |
| As a | 0.3303 | 0.8169 | 0.8361 | 0.0101 | 0.0113 | 0.0123 | 0.0112 | 0.89 |
| As a | 0.6654 | 0.1730 | 0.1694 | 0.0110 | 0.0114 | 0.0118 | 0.0114 | 0.90 |
| As a | 0.5527 | 0.7059 | 0.0821 | 0.0085 | 0.0098 | 0.0115 | 0.0099 | 0.78 |
| As a | 0.8276 | 0.1524 | 0.5377 | 0.0092 | 0.0108 | 0.0140 | 0.0113 | 0.89 |
| As a | 0.6935 | 0.5152 | 0.7100 | 0.0100 | 0.0108 | 0.0134 | 0.0114 | 0.90 |
| As a | 0.9431 | 0.2833 | 0.9197 | 0.0092 | 0.0099 | 0.0113 | 0.0101 | 0.80 |
| As a | 0.8079 | 0.4883 | 0.2877 | 0.0101 | 0.0104 | 0.0129 | 0.0111 | 0.88 |
| As a | 0.6723 | 0.8518 | 0.4605 | 0.0092 | 0.0107 | 0.0142 | 0.0114 | 0.90 |
| As a | 0.8424 | 0.8175 | 0.8364 | 0.0101 | 0.0114 | 0.0124 | 0.0113 | 0.89 |
| Sn a | 0.4026 | 0.3212 | 0.0817 | 0.0101 | 0.0104 | 0.0118 | 0.0108 | 0.85 |
| Sn a | 0.4000 | 0.7001 | 0.6981 | 0.0079 | 0.0102 | 0.0141 | 0.0107 | 0.85 |
| Sn a | 0.0998 | 0.3030 | 0.3005 | 0.0080 | 0.0100 | 0.0140 | 0.0107 | 0.84 |
| Sn a | 0.1684 | 0.4525 | 0.8748 | 0.0093 | 0.0101 | 0.0113 | 0.0102 | 0.81 |
| Sn a | 0.6014 | 0.6743 | 0.9200 | 0.0098 | 0.0107 | 0.0116 | 0.0107 | 0.84 |
| Sn a | 0.8962 | 0.3220 | 0.0815 | 0.0100 | 0.0104 | 0.0118 | 0.0107 | 0.85 |
| Sn a | 0.8998 | 0.7002 | 0.6984 | 0.0079 | 0.0103 | 0.0143 | 0.0108 | 0.85 |
| Sn a | 0.5994 | 0.3055 | 0.3011 | 0.0079 | 0.0099 | 0.0139 | 0.0106 | 0.83 |
| Cs a | 0.2521 | 0.9988 | 0.0003 | 0.0111 | 0.0163 | 0.0199 | 0.0158 | 1.25 |
| Cs a | 0.0310 | 0.1425 | 0.7264 | 0.0170 | 0.0222 | 0.0473 | 0.0288 | 2.28 |
| Cs a | 0.4688 | 0.8547 | 0.2735 | 0.0171 | 0.0211 | 0.0446 | 0.0276 | 2.18 |
| Cs a | 0.9992 | 0.5012 | 0.4985 | 0.0246 | 0.0265 | 0.0296 | 0.0269 | 2.12 |
| Cs a | 0.7497 | 0.9939 | 0.0038 | 0.0108 | 0.0164 | 0.0200 | 0.0157 | 1.24 |
| Cs a | 0.5320 | 0.1320 | 0.7285 | 0.0175 | 0.0215 | 0.0499 | 0.0296 | 2.34 |
| Cs a | 0.9727 | 0.8487 | 0.2708 | 0.0181 | 0.0213 | 0.0434 | 0.0276 | 2.18 |
| Cs a | 0.5016 | 0.5001 | 0.4996 | 0.0244 | 0.0264 | 0.0309 | 0.0273 | 2.15 |

| T (K) | Mean U of Al | Mean U of As | Mean U of Sn | Mean U of Cs |
| --- | --- | --- | --- | --- |
| 0 | 0.0029 | 0.0019 | 0.0016 | 0.0026 |
| 100 | 0.0047 | 0.0041 | 0.0038 | 0.0086 |
| 200 | 0.0076 | 0.0075 | 0.0072 | 0.0167 |
| 300 | 0.0109 | 0.0110 | 0.0106 | 0.0249 |
| 400 | 0.0142 | 0.0146 | 0.0141 | 0.0332 |
| 600 | 0.0211 | 0.0218 | 0.0211 | 0.0497 |
| 900 | 0.0314 | 0.0326 | 0.0316 | 0.0745 |

### The strongest X-ray line, worked through

For 2 2 −1, d = 3.1454 Å, so 2θ = 28.35° and sin θ/λ = 0.1590 per Å. Each element's sum is over its atoms in the calculated cell of 40, and holds their phases and thermal factors.

| Element | f (electrons) | Sum, real part | Imaginary part |
| --- | --- | --- | --- |
| Al | 9.87 | 1.838 | −1.623 |
| As | 27.91 | −12.063 | 0.250 |
| Sn | 42.76 | −6.489 | 1.404 |
| Cs | 46.69 | −6.598 | 0.211 |

Adding f times each sum gives |F| = 906.1 electrons. The line's strength is |F|² times the number of equivalent reflections, 2, times the Lorentz and polarisation factor (1 + cos²2θ)/(sin²θ·cos θ) = 30.5. Neutrons have the same form without the factor 1 + cos²2θ.

### Lines

From 2θ = 3.1° to 70°, 319 distinct reflections reach 1% of the strongest for X-rays or for neutrons. These are the 150 strongest. Reflections that overlap are listed apart.

| h k l | d (Å) | 2θ (°) | Equivalents | X-ray F (electrons) | X-ray strength (strongest = 100) | Neutron F (fm) | Neutron strength (strongest = 100) |
| --- | --- | --- | --- | --- | --- | --- | --- |
| 0 0 1 | 15.5172 | 5.69 | 2 | 80.8 | 21.1 | 10.8 | 12.4 |
| 0 1 0 | 9.5147 | 9.29 | 2 | 76.6 | 7.1 | 14.4 | 8.3 |
| 0 1 1 | 9.0613 | 9.75 | 2 | 84.3 | 7.8 | 33.8 | 41.4 |
| 0 1 −1 | 7.4086 | 11.94 | 2 | 116.3 | 9.8 | 3.9 | 0.4 |
| 0 1 2 | 6.8012 | 13.01 | 2 | 39.3 | 0.9 | 20.9 | 9.0 |
| 0 1 −2 | 5.4475 | 16.26 | 2 | 101.5 | 4.0 | 30.6 | 12.3 |
| 0 2 1 | 4.8623 | 18.23 | 2 | 138.0 | 5.8 | 9.9 | 1.0 |
| 0 2 0 | 4.7574 | 18.64 | 2 | 119.2 | 4.2 | 24.0 | 5.8 |
| 0 2 2 | 4.5306 | 19.58 | 2 | 99.8 | 2.6 | 44.7 | 18.3 |
| 0 2 −1 | 4.2884 | 20.70 | 2 | 349.0 | 28.7 | 43.8 | 15.7 |
| 0 1 −3 | 4.1709 | 21.29 | 2 | 40.6 | 0.4 | 34.0 | 9.0 |
| 0 2 3 | 3.9702 | 22.38 | 2 | 188.3 | 7.1 | 17.6 | 2.2 |
| 2 1 0 | 3.9325 | 22.59 | 2 | 145.7 | 4.2 | 11.8 | 1.0 |
| 2 0 1 | 3.9318 | 22.60 | 2 | 153.8 | 4.6 | 12.6 | 1.1 |
| 0 1 4 | 3.9098 | 22.73 | 2 | 101.8 | 2.0 | 24.7 | 4.2 |
| 0 0 4 | 3.8793 | 22.91 | 2 | 299.8 | 17.2 | 30.5 | 6.3 |
| 0 2 −2 | 3.7043 | 24.00 | 2 | 376.1 | 24.5 | 47.7 | 14.0 |
| 2 1 3 | 3.4295 | 25.96 | 2 | 220.2 | 7.1 | 15.3 | 1.2 |
| 2 0 −2 | 3.4278 | 25.97 | 2 | 224.2 | 7.4 | 15.8 | 1.3 |
| 0 2 4 | 3.4006 | 26.18 | 2 | 496.2 | 35.5 | 76.2 | 30.3 |
| 2 2 2 | 3.3814 | 26.34 | 2 | 87.9 | 1.1 | 30.3 | 4.8 |
| −2 1 1 | 3.3789 | 26.36 | 2 | 98.7 | 1.4 | 31.9 | 5.2 |
| 2 2 0 | 3.3666 | 26.45 | 2 | 349.9 | 17.3 | 66.6 | 22.7 |
| 2 −1 1 | 3.3648 | 26.47 | 2 | 361.6 | 18.4 | 68.3 | 23.8 |
| 0 1 −4 | 3.3412 | 26.66 | 2 | 223.4 | 6.9 | 25.3 | 3.2 |
| 0 3 1 | 3.2529 | 27.40 | 2 | 582.6 | 44.5 | 91.8 | 40.3 |
| 0 3 2 | 3.1959 | 27.89 | 2 | 167.7 | 3.5 | 32.5 | 4.9 |
| 0 3 0 | 3.1716 | 28.11 | 2 | 175.7 | 3.8 | 46.3 | 9.8 |
| 2 2 3 | 3.1697 | 28.13 | 2 | 550.5 | 37.5 | 78.9 | 28.3 |
| 0 2 −3 | 3.1673 | 28.15 | 2 | 155.9 | 3.0 | 35.7 | 5.8 |
| −2 1 2 | 3.1673 | 28.15 | 2 | 550.1 | 37.4 | 78.7 | 28.2 |
| 0 1 5 | 3.1659 | 28.16 | 2 | 607.5 | 45.6 | 108.1 | 53.1 |
| 2 2 −1 | 3.1454 | 28.35 | 2 | 906.1 | 100.0 | 149.3 | 100.0 |
| 2 −1 2 | 3.1443 | 28.36 | 2 | 898.7 | 98.3 | 148.4 | 98.7 |
| 0 0 5 | 3.1034 | 28.74 | 2 | 628.1 | 46.7 | 110.9 | 53.7 |
| 0 3 3 | 3.0204 | 29.55 | 2 | 280.7 | 8.8 | 50.3 | 10.5 |
| 0 3 −1 | 2.9797 | 29.96 | 2 | 225.9 | 5.5 | 46.1 | 8.6 |
| 0 2 5 | 2.9134 | 30.66 | 2 | 466.7 | 22.4 | 68.9 | 18.4 |
| 2 0 4 | 2.8986 | 30.82 | 2 | 264.4 | 7.1 | 51.9 | 10.3 |
| 2 1 −3 | 2.8981 | 30.83 | 2 | 266.6 | 7.2 | 52.2 | 10.4 |
| 2 2 4 | 2.8878 | 30.94 | 2 | 238.1 | 5.7 | 38.9 | 5.8 |
| −2 1 3 | 2.8858 | 30.96 | 2 | 229.2 | 5.3 | 37.8 | 5.4 |
| 0 3 4 | 2.7775 | 32.20 | 2 | 170.6 | 2.7 | 38.3 | 5.2 |
| 0 3 −2 | 2.7303 | 32.77 | 2 | 215.6 | 4.1 | 27.3 | 2.5 |
| 2 1 5 | 2.6714 | 33.52 | 2 | 97.3 | 0.8 | 43.2 | 6.1 |
| 2 0 −4 | 2.6702 | 33.53 | 2 | 89.8 | 0.7 | 42.2 | 5.8 |
| 2 3 4 | 2.5525 | 35.13 | 2 | 435.6 | 14.6 | 75.0 | 16.9 |
| −2 2 3 | 2.5505 | 35.16 | 2 | 436.4 | 14.6 | 74.9 | 16.8 |
| 2 0 5 | 2.5503 | 35.16 | 2 | 289.2 | 6.4 | 48.2 | 7.0 |
| 2 1 −4 | 2.5498 | 35.17 | 2 | 281.7 | 6.1 | 47.1 | 6.7 |
| 0 3 −3 | 2.4695 | 36.35 | 2 | 468.6 | 15.6 | 84.9 | 20.4 |
| 2 3 −2 | 2.3978 | 37.48 | 2 | 243.1 | 3.9 | 40.9 | 4.5 |
| 2 −2 3 | 2.3970 | 37.49 | 2 | 244.6 | 4.0 | 41.2 | 4.5 |
| 2 1 6 | 2.3561 | 38.17 | 2 | 336.6 | 7.2 | 29.5 | 2.2 |
| 2 0 −5 | 2.3552 | 38.18 | 2 | 331.4 | 7.0 | 28.9 | 2.2 |
| 2 4 2 | 2.3015 | 39.11 | 2 | 303.5 | 5.6 | 42.4 | 4.4 |
| −2 3 1 | 2.2999 | 39.14 | 2 | 301.2 | 5.5 | 42.3 | 4.4 |
| 2 4 1 | 2.2878 | 39.35 | 2 | 75.1 | 0.3 | 52.1 | 6.6 |
| 2 −3 0 | 2.2863 | 39.38 | 2 | 68.3 | 0.3 | 51.0 | 6.4 |
| 0 4 −1 | 2.2764 | 39.56 | 2 | 276.3 | 4.5 | 49.3 | 5.9 |
| 0 3 6 | 2.2671 | 39.73 | 2 | 309.5 | 5.6 | 68.9 | 11.4 |
| 2 4 3 | 2.2656 | 39.75 | 2 | 259.4 | 3.9 | 40.2 | 3.9 |
| 0 0 7 | 2.2167 | 40.67 | 2 | 264.2 | 3.9 | 50.3 | 5.8 |
| 2 4 4 | 2.1865 | 41.26 | 2 | 567.2 | 17.3 | 114.5 | 29.4 |
| −2 3 3 | 2.1849 | 41.29 | 2 | 568.2 | 17.3 | 114.9 | 29.6 |
| 0 4 5 | 2.1312 | 42.38 | 2 | 190.9 | 1.8 | 49.1 | 5.2 |
| 2 4 −1 | 2.1294 | 42.41 | 2 | 311.6 | 4.9 | 68.3 | 10.0 |
| 2 −3 2 | 2.1285 | 42.43 | 2 | 317.1 | 5.1 | 69.1 | 10.2 |
| 2 1 7 | 2.0922 | 43.21 | 2 | 322.6 | 5.0 | 68.7 | 9.8 |
| 2 0 −6 | 2.0914 | 43.22 | 2 | 331.5 | 5.3 | 69.9 | 10.1 |
| 0 2 −6 | 2.0854 | 43.35 | 2 | 437.7 | 9.2 | 65.5 | 8.8 |
| 2 −1 6 | 2.0606 | 43.90 | 2 | 128.9 | 0.8 | 55.2 | 6.1 |
| 2 2 −5 | 2.0605 | 43.90 | 2 | 119.1 | 0.7 | 53.7 | 5.8 |
| 0 1 −7 | 2.0598 | 43.92 | 2 | 327.0 | 5.0 | 46.4 | 4.3 |
| 0 3 7 | 2.0434 | 44.29 | 2 | 192.9 | 1.7 | 60.1 | 7.2 |
| 4 1 1 | 2.0392 | 44.39 | 2 | 1022.0 | 47.7 | 213.0 | 89.6 |
| 2 4 −2 | 2.0092 | 45.09 | 2 | 290.3 | 3.7 | 57.2 | 6.3 |
| 2 −3 3 | 2.0084 | 45.11 | 2 | 280.3 | 3.5 | 55.6 | 5.9 |
| 2 0 7 | 2.0076 | 45.13 | 2 | 553.6 | 13.5 | 132.1 | 33.5 |
| 2 1 −6 | 2.0072 | 45.14 | 2 | 558.0 | 13.7 | 132.7 | 33.8 |
| 0 4 −3 | 1.9986 | 45.34 | 2 | 155.2 | 1.0 | 54.1 | 5.6 |
| 0 4 6 | 1.9851 | 45.67 | 2 | 447.3 | 8.6 | 68.4 | 8.8 |
| 2 3 7 | 1.9787 | 45.82 | 2 | 109.3 | 0.5 | 47.1 | 4.2 |
| −2 2 6 | 1.9776 | 45.85 | 2 | 116.5 | 0.6 | 48.3 | 4.4 |
| 0 2 8 | 1.9549 | 46.41 | 2 | 379.5 | 5.9 | 57.7 | 6.1 |
| 0 5 2 | 1.9516 | 46.50 | 2 | 335.3 | 4.6 | 63.2 | 7.3 |
| 2 5 2 | 1.9153 | 47.43 | 2 | 517.7 | 10.5 | 109.6 | 21.2 |
| −2 4 1 | 1.9141 | 47.46 | 2 | 522.7 | 10.7 | 110.4 | 21.5 |
| 2 5 3 | 1.9048 | 47.71 | 2 | 213.6 | 1.8 | 63.0 | 6.9 |
| −2 4 2 | 1.9036 | 47.74 | 2 | 211.6 | 1.7 | 62.5 | 6.8 |
| 0 5 0 | 1.9029 | 47.76 | 2 | 356.7 | 4.9 | 75.6 | 10.0 |
| 2 4 −3 | 1.8790 | 48.40 | 2 | 601.9 | 13.6 | 121.3 | 25.1 |
| 2 −3 4 | 1.8785 | 48.42 | 2 | 605.2 | 13.7 | 121.9 | 25.3 |
| 2 2 8 | 1.8749 | 48.52 | 2 | 435.8 | 7.1 | 104.4 | 18.5 |
| −2 1 7 | 1.8740 | 48.54 | 2 | 431.4 | 6.9 | 103.8 | 18.3 |
| 2 −1 7 | 1.8574 | 49.00 | 2 | 512.3 | 9.6 | 97.1 | 15.7 |
| 2 2 −6 | 1.8573 | 49.01 | 2 | 513.5 | 9.6 | 97.5 | 15.8 |
| 2 5 0 | 1.8522 | 49.15 | 2 | 316.2 | 3.6 | 58.2 | 5.6 |
| 2 −4 1 | 1.8513 | 49.18 | 2 | 310.8 | 3.5 | 57.4 | 5.5 |
| 2 4 7 | 1.8196 | 50.09 | 2 | 378.6 | 5.0 | 59.3 | 5.7 |
| −2 3 6 | 1.8185 | 50.12 | 2 | 371.6 | 4.8 | 58.4 | 5.5 |
| 0 5 5 | 1.8123 | 50.31 | 2 | 323.4 | 3.6 | 57.9 | 5.4 |
| 2 3 8 | 1.8078 | 50.44 | 2 | 487.7 | 8.1 | 86.8 | 12.0 |
| −2 2 7 | 1.8068 | 50.47 | 2 | 492.3 | 8.3 | 87.3 | 12.1 |
| 2 5 5 | 1.8061 | 50.49 | 2 | 182.8 | 1.1 | 61.4 | 6.0 |
| −2 4 4 | 1.8050 | 50.53 | 2 | 181.8 | 1.1 | 61.4 | 6.0 |
| 0 1 9 | 1.7670 | 51.69 | 2 | 349.0 | 3.9 | 65.1 | 6.5 |
| 0 5 −2 | 1.7596 | 51.92 | 2 | 197.4 | 1.2 | 60.0 | 5.5 |
| 4 3 5 | 1.7494 | 52.25 | 2 | 381.1 | 4.6 | 71.9 | 7.7 |
| −4 1 3 | 1.7483 | 52.28 | 2 | 365.4 | 4.2 | 69.7 | 7.3 |
| 4 4 2 | 1.7283 | 52.93 | 2 | 448.3 | 6.1 | 86.9 | 11.1 |
| 0 5 6 | 1.7276 | 52.96 | 2 | 360.3 | 4.0 | 85.7 | 10.8 |
| 4 −2 0 | 1.7272 | 52.97 | 2 | 437.9 | 5.9 | 85.0 | 10.6 |
| 4 2 6 | 1.7148 | 53.39 | 2 | 462.8 | 6.4 | 101.1 | 14.8 |
| 4 0 −4 | 1.7139 | 53.42 | 2 | 470.8 | 6.6 | 102.0 | 15.0 |
| 4 1 6 | 1.7045 | 53.74 | 2 | 489.5 | 7.1 | 105.2 | 15.8 |
| 4 1 −4 | 1.7040 | 53.75 | 2 | 479.9 | 6.8 | 104.0 | 15.5 |
| 0 3 9 | 1.6801 | 54.58 | 2 | 300.5 | 2.6 | 60.1 | 5.0 |
| 4 3 6 | 1.6712 | 54.89 | 2 | 360.0 | 3.7 | 64.2 | 5.7 |
| 0 2 −8 | 1.6706 | 54.91 | 2 | 304.5 | 2.6 | 68.6 | 6.5 |
| −4 1 4 | 1.6701 | 54.93 | 2 | 370.8 | 3.9 | 66.1 | 6.0 |
| 0 5 −3 | 1.6694 | 54.96 | 2 | 296.2 | 2.5 | 69.0 | 6.6 |
| 0 3 −7 | 1.6522 | 55.58 | 2 | 192.8 | 1.0 | 56.6 | 4.3 |
| 2 5 7 | 1.6424 | 55.94 | 2 | 302.8 | 2.5 | 62.9 | 5.3 |
| −2 4 6 | 1.6414 | 55.98 | 2 | 305.7 | 2.5 | 63.3 | 5.4 |
| 0 6 4 | 1.5979 | 57.64 | 2 | 338.9 | 2.9 | 63.8 | 5.2 |
| 0 1 10 | 1.5888 | 58.00 | 2 | 273.7 | 1.9 | 63.6 | 5.1 |
| 0 6 0 | 1.5858 | 58.12 | 2 | 486.8 | 5.9 | 95.7 | 11.6 |
| 4 4 −2 | 1.5727 | 58.65 | 2 | 376.8 | 3.4 | 80.8 | 8.1 |
| 4 −2 4 | 1.5721 | 58.68 | 2 | 364.3 | 3.2 | 78.9 | 7.8 |
| 2 5 8 | 1.5518 | 59.52 | 2 | 274.4 | 1.8 | 71.5 | 6.2 |
| −2 4 7 | 1.5510 | 59.56 | 2 | 269.0 | 1.7 | 70.6 | 6.1 |
| 0 3 10 | 1.5355 | 60.22 | 2 | 242.5 | 1.3 | 66.7 | 5.3 |
| 4 4 7 | 1.5167 | 61.05 | 2 | 254.7 | 1.4 | 66.0 | 5.1 |
| −4 2 5 | 1.5155 | 61.10 | 2 | 245.6 | 1.3 | 64.6 | 4.9 |
| 0 5 −5 | 1.4817 | 62.65 | 2 | 641.7 | 8.6 | 146.5 | 24.3 |
| 4 3 −5 | 1.4580 | 63.78 | 2 | 346.3 | 2.4 | 60.1 | 4.0 |
| 4 −1 7 | 1.4580 | 63.79 | 2 | 351.8 | 2.5 | 61.4 | 4.1 |
| 4 5 7 | 1.4230 | 65.55 | 2 | 357.7 | 2.4 | 63.7 | 4.3 |
| −4 3 5 | 1.4218 | 65.61 | 2 | 358.6 | 2.4 | 63.4 | 4.2 |
| 0 0 11 | 1.4107 | 66.19 | 2 | 311.3 | 1.8 | 79.9 | 6.7 |
| 2 4 −7 | 1.4027 | 66.62 | 2 | 464.4 | 4.0 | 103.1 | 11.0 |
| 2 −3 8 | 1.4025 | 66.63 | 2 | 461.9 | 3.9 | 102.7 | 10.9 |
| 4 6 1 | 1.3917 | 67.21 | 2 | 296.4 | 1.6 | 72.2 | 5.3 |
| 4 −4 1 | 1.3908 | 67.26 | 2 | 287.1 | 1.5 | 70.9 | 5.1 |
| 2 7 5 | 1.3837 | 67.66 | 2 | 323.9 | 1.9 | 95.9 | 9.3 |
| −2 6 4 | 1.3830 | 67.70 | 2 | 320.1 | 1.8 | 95.2 | 9.2 |
| 0 7 0 | 1.3592 | 69.04 | 2 | 285.1 | 1.4 | 69.6 | 4.8 |
| −2 6 5 | 1.3549 | 69.30 | 2 | 280.5 | 1.3 | 62.5 | 3.8 |
| 0 4 11 | 1.3529 | 69.42 | 2 | 328.6 | 1.8 | 81.3 | 6.5 |

## Limits

As a test, six supercells were drawn from the harmonic phonons' own distribution of displacements, with zero-point motion. This is the rms force that the harmonic constants miss in them, as a share of the whole, at the first of 100, 300 and 600 K where it passes 40%. The test's supercell is smaller than the phonons', and has harmonic constants of its own. A large share need not shift an element's mean frequency much.

| T (K) | All atoms of ordering F1-1 | Al | As | Sn | Cs |
| --- | --- | --- | --- | --- | --- |
| 600 | 28% | 26% | 28% | 25% | 41% |

Texture, absorption, anomalous scattering and diffuse scattering are left out. Each ordering is periodic, so lines that come only from its order would be weaker, broader or absent in a disordered sample. For Cs in ordering F1-1 41% of the rms force isn't harmonic at 600 K, so that element's motion is rough from there. No separate long-range electric term is added to the phonons, so the splitting of longitudinal from transverse optical modes is missing at Γ and rough near it.
